# Raman spectra of a single crystal: RbMgAuBr4, polymorph S3

The nominal charges in RbMgAuBr4 are Rb +1, Mg +2, Au +1 and Br -1.

The modes are from r²SCAN+rVV10, and the response to a field from r²SCAN, in our DFT code.

A single crystal shows a mode's Raman tensor entry by entry. With the laser polarised along i and the analyser along j, a line's area goes as the square of the entry ij, summed over a degenerate mode's partners, times (ν₀ − ν)⁴ (n + 1)/ν, as in a powder. The tensors are those calculated for the Raman spectrum, in the Cartesian axes of the relaxed cell, and are printed in its log.

The largest area is that of the mode at 186 cm⁻¹ (A) in the geometry xx, where the squared entry is 7.1924 Å⁴/amu. With that as 100, at 532 nm and 300 K, the areas are:

| cm⁻¹ | Symmetry | xx | yy | zz | yz | xz | xy |
| --- | --- | --- | --- | --- | --- | --- | --- |
| 23.9 | A | 0.7 | 0.0 | 0.0 | 2.0 | 0.1 | 2.2 |
| 26.8 | A | 85.0 | 2.6 | 1.5 | 0.3 | 1.2 | 7.2 |
| 29.7 | A | 12.0 | 33.9 | 13.8 | 1.6 | 0.0 | 8.1 |
| 30.1 | A | 0.6 | 5.5 | 2.0 | 0.8 | 4.9 | 0.0 |
| 34.0 | A | 82.7 | 12.4 | 0.3 | 2.8 | 6.3 | 5.6 |
| 35.5 | A | 6.9 | 15.2 | 0.8 | 3.2 | 4.8 | 3.7 |
| 37.5 | A | 2.9 | 11.1 | 2.5 | 0.5 | 10.0 | 4.6 |
| 39.5 | A | 49.2 | 0.7 | 0.0 | 6.7 | 1.5 | 3.8 |
| 40.7 | A | 2.3 | 2.5 | 2.4 | 2.4 | 8.5 | 0.1 |
| 41.8 | A | 5.4 | 15.2 | 0.0 | 0.1 | 1.8 | 0.0 |
| 44.1 | A | 7.5 | 0.7 | 13.5 | 2.2 | 2.5 | 0.2 |
| 47.1 | A | 3.5 | 0.6 | 0.1 | 3.8 | 0.5 | 0.0 |
| 48.7 | A | 2.0 | 2.4 | 13.1 | 0.9 | 0.8 | 0.0 |
| 49.9 | A | 14.5 | 4.3 | 0.5 | 3.9 | 0.1 | 0.1 |
| 50.5 | A | 29.8 | 2.1 | 5.1 | 0.1 | 2.2 | 0.2 |
| 53.4 | A | 0.2 | 3.9 | 0.2 | 6.4 | 0.1 | 3.7 |
| 54.5 | A | 4.8 | 3.1 | 4.0 | 0.0 | 1.9 | 0.9 |
| 56.1 | A | 1.0 | 0.1 | 10.0 | 2.7 | 1.7 | 2.5 |
| 57.1 | A | 0.9 | 4.8 | 1.2 | 3.0 | 5.1 | 0.0 |
| 57.7 | A | 16.2 | 0.5 | 0.8 | 2.6 | 0.1 | 0.2 |
| 59.0 | A | 3.9 | 0.3 | 1.0 | 0.1 | 1.8 | 0.1 |
| 61.8 | A | 6.1 | 5.4 | 3.9 | 6.8 | 0.3 | 0.0 |
| 62.3 | A | 19.5 | 0.9 | 3.5 | 12.4 | 0.1 | 2.9 |
| 64.2 | A | 8.9 | 17.8 | 2.4 | 5.3 | 1.2 | 1.6 |
| 65.4 | A | 0.0 | 3.2 | 1.0 | 1.5 | 0.8 | 5.6 |
| 66.5 | A | 7.4 | 1.8 | 0.4 | 3.8 | 0.3 | 3.5 |
| 68.6 | A | 1.2 | 36.4 | 0.0 | 0.9 | 2.1 | 4.7 |
| 70.2 | A | 5.0 | 0.3 | 1.2 | 0.2 | 0.4 | 0.5 |
| 71.8 | A | 0.1 | 0.4 | 2.0 | 0.5 | 0.6 | 0.1 |
| 73.0 | A | 0.2 | 5.9 | 0.0 | 0.1 | 0.1 | 0.0 |
| 75.8 | A | 0.5 | 0.5 | 6.7 | 0.4 | 1.3 | 0.2 |
| 76.9 | A | 12.8 | 4.4 | 3.6 | 0.4 | 6.8 | 0.0 |
| 78.1 | A | 0.1 | 0.0 | 1.0 | 0.4 | 0.2 | 0.1 |
| 79.8 | A | 0.3 | 1.2 | 0.4 | 0.1 | 0.0 | 0.0 |
| 82.5 | A | 6.7 | 2.8 | 2.0 | 1.9 | 0.1 | 3.9 |
| 83.7 | A | 1.6 | 0.5 | 0.1 | 0.6 | 0.0 | 0.6 |
| 85.4 | A | 0.1 | 6.3 | 0.4 | 0.1 | 0.0 | 0.0 |
| 86.5 | A | 0.0 | 0.5 | 2.1 | 0.0 | 0.9 | 0.1 |
| 88.6 | A | 0.2 | 1.6 | 0.5 | 1.1 | 0.0 | 0.3 |
| 88.9 | A | 2.1 | 0.9 | 2.5 | 0.1 | 0.6 | 0.8 |
| 91.4 | A | 0.0 | 0.1 | 0.8 | 2.1 | 0.6 | 0.1 |
| 93.9 | A | 0.9 | 10.4 | 0.2 | 3.0 | 0.4 | 0.1 |
| 94.8 | A | 0.4 | 2.4 | 0.2 | 0.5 | 0.1 | 0.1 |
| 96.0 | A | 0.6 | 0.4 | 0.0 | 0.4 | 0.0 | 0.2 |
| 96.4 | A | 2.1 | 3.5 | 0.0 | 0.0 | 1.3 | 0.0 |
| 100.6 | A | 1.7 | 0.5 | 2.4 | 3.4 | 0.1 | 0.2 |
| 101.8 | A | 1.0 | 0.0 | 0.3 | 0.1 | 0.0 | 0.1 |
| 103.1 | A | 0.3 | 0.0 | 0.0 | 0.1 | 0.5 | 0.0 |
| 104.6 | A | 0.8 | 0.5 | 0.0 | 0.5 | 1.0 | 0.1 |
| 104.9 | A | 1.0 | 2.8 | 0.0 | 0.2 | 0.0 | 0.2 |
| 106.8 | A | 0.4 | 0.5 | 0.5 | 1.4 | 0.3 | 0.0 |
| 109.7 | A | 0.5 | 0.0 | 0.0 | 0.6 | 0.0 | 0.0 |
| 113.3 | A | 0.1 | 0.1 | 0.7 | 0.0 | 1.7 | 0.0 |
| 115.0 | A | 0.0 | 0.0 | 0.8 | 0.5 | 0.0 | 0.1 |
| 118.6 | A | 0.0 | 1.4 | 0.8 | 0.0 | 0.0 | 0.3 |
| 120.5 | A | 0.2 | 0.4 | 3.4 | 0.2 | 0.4 | 0.0 |
| 124.9 | A | 0.0 | 0.3 | 0.2 | 0.0 | 0.5 | 0.1 |
| 139.4 | A | 5.0 | 2.3 | 16.2 | 0.0 | 0.0 | 0.1 |
| 140.4 | A | 7.2 | 3.2 | 2.1 | 0.0 | 0.1 | 0.0 |
| 147.2 | A | 1.1 | 0.0 | 0.1 | 0.1 | 0.0 | 0.1 |
| 154.1 | A | 1.1 | 3.9 | 2.4 | 0.6 | 0.0 | 0.3 |
| 161.8 | A | 0.1 | 0.8 | 0.2 | 0.0 | 0.1 | 0.0 |
| 164.2 | A | 1.6 | 4.3 | 0.8 | 0.2 | 0.2 | 0.1 |
| 169.1 | A | 8.5 | 14.6 | 11.7 | 0.2 | 0.3 | 5.3 |
| 185.6 | A | 100.0 | 4.9 | 0.2 | 0.5 | 0.7 | 18.8 |
| 191.9 | A | 51.3 | 28.6 | 23.5 | 2.7 | 2.1 | 0.0 |
| 195.3 | A | 0.0 | 4.5 | 0.6 | 1.4 | 1.1 | 0.8 |
| 197.6 | A | 1.1 | 1.1 | 0.6 | 1.0 | 1.9 | 1.5 |
| 208.3 | A | 0.0 | 0.1 | 0.0 | 0.1 | 0.1 | 0.0 |
| 219.5 | A | 0.2 | 0.0 | 0.1 | 0.1 | 0.0 | 0.0 |
| 221.8 | A | 2.1 | 3.9 | 8.0 | 2.7 | 0.3 | 0.1 |
| 230.7 | A | 0.1 | 2.6 | 0.8 | 1.0 | 0.0 | 0.7 |
| 233.9 | A | 1.8 | 1.1 | 0.7 | 0.4 | 0.0 | 0.0 |
| 234.9 | A | 0.1 | 0.1 | 1.2 | 0.1 | 0.0 | 0.0 |
| 242.5 | A | 0.0 | 0.3 | 0.1 | 0.0 | 0.0 | 0.0 |
| 246.6 | A | 0.4 | 0.5 | 0.0 | 0.3 | 0.0 | 0.1 |
| 261.5 | A | 0.8 | 0.2 | 0.3 | 0.6 | 0.0 | 0.1 |
| 263.9 | A | 1.5 | 1.3 | 3.7 | 0.1 | 0.0 | 0.1 |
| 270.5 | A | 0.0 | 0.9 | 0.5 | 0.1 | 0.1 | 0.0 |
| 284.9 | A | 0.3 | 0.2 | 0.6 | 0.2 | 0.3 | 0.0 |
| 286.8 | A | 0.0 | 0.8 | 1.9 | 0.0 | 0.1 | 0.2 |

The polar modes' values are for transverse waves, and a geometry that makes a longitudinal or an oblique wave would shift them.

The Raman tensors are static ones, which hold for a laser well below the crystal's electronic transitions. On its k-mesh, r²SCAN+rVV10 gives a gap of 2.44 eV and a smallest direct gap of 2.63 eV. The r²SCAN run for the field gives a gap of 2.51 eV on its own mesh. The laser's 2.33 eV is 0.11 eV below the smallest calculated gap, where the approach to resonance can already strengthen some lines more than others.

These gaps are only a guide to where absorption starts, since semilocal functionals tend to make gaps too small, a k-mesh can miss the band edges, and excitons are left out. The modes' frequencies and symmetries don't depend on the laser, but the strengths are those of scattering far from resonance, and a spectrum measured with this laser may have different ones.

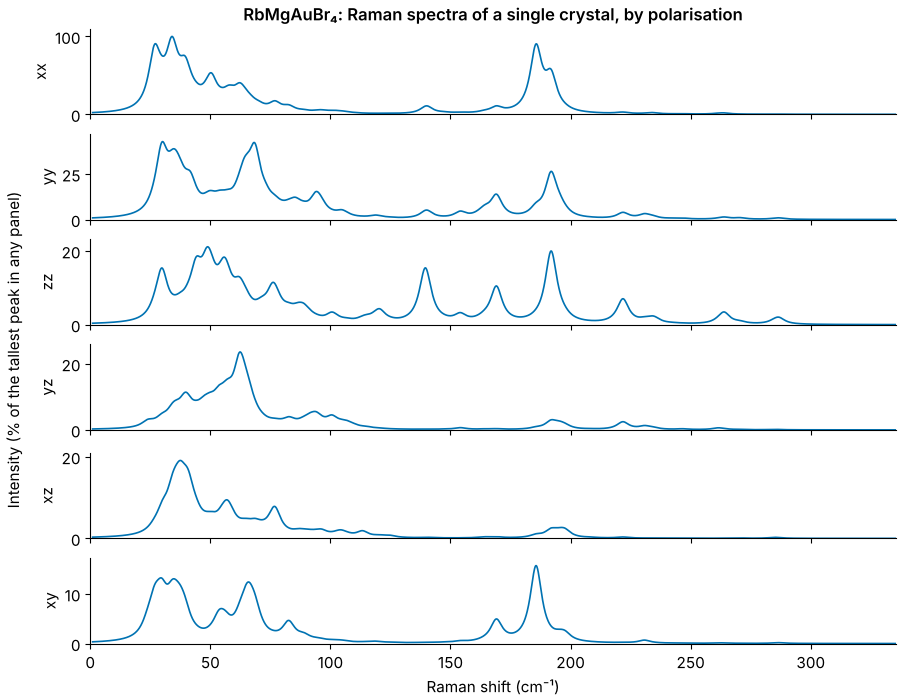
The Raman spectra of a single crystal of polymorph S3 of RbMgAuBr4 at 532 nm and 300 K, with resonance left out. Each panel's two letters are the Cartesian axes along which the incoming and the scattered light are polarised, and each has its own scale. Lines are drawn 6 cm⁻¹ wide.
